# The search for the structures of CeTm3Ga2 (part 2 of 2)

CeTm3Ga2 is treated as an alloy, with no charges. A search relaxed 31446 starts, in cells of up to 60 atoms, and found 2926 distinct states, numbered from the lowest. These energies come from a learned interatomic potential, not from DFT, and are for static structures at zero pressure. They are in meV per atom above the lowest state. A structure is given by its space group, its conventional cell in Å and degrees, and one atom of each site, with its Wyckoff position and fractional coordinates. Wave vectors and meshes refer to the primitive cell that was calculated, which isn't always the one printed. An atom's neighbours are those within 1.2 times the distance of its nearest, with each distance scaled by the two atoms' covalent radii, and any within the sum of those radii.

## The low-lying structures

S21, with 48 atoms in the cell that was calculated:
Pm; a 9.405, b 4.785, c 26.274, α 90.0, β 91.4, γ 90.0
Ce 1b 0.424 0.500 0.454
Ce 1a 0.326 0.000 0.390
Ce 1b 0.821 0.500 0.233
Ce 1a 0.925 0.000 0.178
Ce 1a 0.557 0.000 0.546
Ce 1b 0.408 0.500 0.947
Ce 1a 0.302 0.000 0.890
Ce 1b 0.721 0.500 0.364
Tm 1a 0.920 0.000 0.671
Tm 1b 0.788 0.500 0.741
Tm 1b 0.690 0.500 0.618
Tm 1a 0.533 0.000 0.037
Tm 1b 0.783 0.500 0.989
Tm 1b 0.062 0.500 0.832
Tm 1b 0.444 0.500 0.209
Tm 1a 0.222 0.000 0.261
Tm 1a 0.291 0.000 0.135
Tm 1b 0.054 0.500 0.589
Tm 1a 0.925 0.000 0.913
Tm 1b 0.698 0.500 0.864
Tm 1a 0.170 0.000 0.013
Tm 1a 0.587 0.000 0.291
Tm 1a 0.282 0.000 0.638
Tm 1b 0.801 0.500 0.493
Tm 1b 0.087 0.500 0.333
Tm 1b 0.424 0.500 0.708
Tm 1a 0.199 0.000 0.762
Tm 1b 0.677 0.500 0.110
Tm 1b 0.037 0.500 0.087
Tm 1a 0.946 0.000 0.418
Tm 1a 0.192 0.000 0.515
Tm 1a 0.562 0.000 0.792
Ga 1b 0.082 0.500 0.949
Ga 1b 0.400 0.500 0.321
Ga 1a 0.887 0.000 0.556
Ga 1a 0.598 0.000 0.174
Ga 1a 0.639 0.000 0.431
Ga 1a 0.882 0.000 0.801
Ga 1b 0.353 0.500 0.068
Ga 1b 0.102 0.500 0.702
Ga 1b 0.100 0.500 0.450
Ga 1b 0.381 0.500 0.820
Ga 1a 0.852 0.000 0.056
Ga 1a 0.603 0.000 0.679
Ga 1a 0.622 0.000 0.927
Ga 1a 0.910 0.000 0.304
Ga 1b 0.363 0.500 0.575
Ga 1b 0.138 0.500 0.197
Ce has 11 or 12 neighbours at 2.98–3.76 Å (uncounted ones from 3.32); Tm has 10 to 13 neighbours at 2.89–3.76 Å (uncounted ones from 3.25); Ga has 9 or 10 neighbours at 2.89–3.59 Å (uncounted ones from 3.59).
Volume 24.62 Å³/atom. Energy +3.0 meV/atom.

S22, with 48 atoms in the cell that was calculated:
Pm; a 13.137, b 4.803, c 18.795, α 90.0, β 92.3, γ 90.0
Ce 1b 0.263 0.500 0.604
Ce 1b 0.519 0.500 0.660
Ce 1a 0.641 0.000 0.717
Ce 1a 0.968 0.000 0.845
Ce 1b 0.519 0.500 0.159
Ce 1a 0.647 0.000 0.217
Ce 1b 0.833 0.500 0.281
Ce 1a 0.961 0.000 0.342
Tm 1a 0.909 0.000 0.531
Tm 1b 0.818 0.500 0.777
Tm 1b 0.761 0.500 0.597
Tm 1b 0.087 0.500 0.964
Tm 1b 0.329 0.500 0.790
Tm 1a 0.223 0.000 0.898
Tm 1a 0.471 0.000 0.858
Tm 1b 0.567 0.500 0.972
Tm 1a 0.402 0.000 0.537
Tm 1b 0.007 0.500 0.648
Tm 1a 0.720 0.000 0.903
Tm 1a 0.157 0.000 0.715
Tm 1a 0.918 0.000 0.027
Tm 1b 0.263 0.500 0.105
Tm 1b 0.767 0.500 0.093
Tm 1b 0.072 0.500 0.463
Tm 1b 0.321 0.500 0.286
Tm 1a 0.217 0.000 0.398
Tm 1a 0.465 0.000 0.355
Tm 1b 0.564 0.500 0.471
Tm 1a 0.402 0.000 0.038
Tm 1b 0.015 0.500 0.145
Tm 1a 0.714 0.000 0.403
Tm 1a 0.157 0.000 0.215
Ga 1b 0.853 0.500 0.941
Ga 1b 0.102 0.500 0.803
Ga 1a 0.133 0.000 0.553
Ga 1a 0.383 0.000 0.700
Ga 1a 0.880 0.000 0.685
Ga 1a 0.633 0.000 0.552
Ga 1b 0.597 0.500 0.821
Ga 1b 0.342 0.500 0.949
Ga 1b 0.842 0.500 0.447
Ga 1b 0.097 0.500 0.304
Ga 1a 0.144 0.000 0.054
Ga 1a 0.382 0.000 0.197
Ga 1a 0.885 0.000 0.179
Ga 1a 0.636 0.000 0.052
Ga 1b 0.595 0.500 0.320
Ga 1b 0.340 0.500 0.444
Ce has 11 or 12 neighbours at 3.06–3.74 Å (uncounted ones from 3.36); Tm has 11 to 13 neighbours at 2.88–3.74 Å (uncounted ones from 3.28); Ga has 9 or 10 neighbours at 2.88–3.55 Å (uncounted ones from 3.55).
Volume 24.69 Å³/atom. Energy +3.0 meV/atom.

S23, with 48 atoms in the cell that was calculated:
Pm; a 9.404, b 4.779, c 26.324, α 90.0, β 91.5, γ 90.0
Ce 1a 0.689 0.000 0.114
Ce 1a 0.415 0.000 0.449
Ce 1b 0.304 0.500 0.391
Ce 1a 0.809 0.000 0.736
Ce 1b 0.908 0.500 0.679
Ce 1b 0.535 0.500 0.541
Ce 1a 0.434 0.000 0.950
Ce 1b 0.322 0.500 0.891
Tm 1b 0.932 0.500 0.172
Tm 1a 0.791 0.000 0.240
Tm 1b 0.554 0.500 0.039
Tm 1a 0.790 0.000 0.490
Tm 1a 0.067 0.000 0.330
Tm 1a 0.426 0.000 0.211
Tm 1b 0.205 0.500 0.262
Tm 1b 0.299 0.500 0.136
Tm 1a 0.060 0.000 0.088
Tm 1b 0.929 0.500 0.413
Tm 1a 0.705 0.000 0.364
Tm 1b 0.192 0.500 0.014
Tm 1b 0.567 0.500 0.294
Tm 1b 0.277 0.500 0.637
Tm 1a 0.806 0.000 0.991
Tm 1a 0.081 0.000 0.833
Tm 1a 0.431 0.000 0.709
Tm 1b 0.213 0.500 0.763
Tm 1a 0.672 0.000 0.613
Tm 1a 0.033 0.000 0.591
Tm 1b 0.947 0.500 0.917
Tm 1a 0.721 0.000 0.865
Tm 1b 0.169 0.500 0.514
Tm 1b 0.577 0.500 0.793
Ga 1a 0.086 0.000 0.448
Ga 1a 0.386 0.000 0.322
Ga 1b 0.881 0.500 0.056
Ga 1b 0.609 0.500 0.182
Ga 1b 0.626 0.500 0.426
Ga 1b 0.888 0.500 0.300
Ga 1a 0.368 0.000 0.070
Ga 1a 0.108 0.000 0.201
Ga 1a 0.106 0.000 0.950
Ga 1a 0.400 0.000 0.822
Ga 1b 0.865 0.500 0.558
Ga 1b 0.584 0.500 0.677
Ga 1b 0.642 0.500 0.928
Ga 1b 0.897 0.500 0.805
Ga 1a 0.341 0.000 0.570
Ga 1a 0.124 0.000 0.701
Ce has 11 or 12 neighbours at 2.99–3.76 Å (uncounted ones from 3.28); Tm has 10 to 13 neighbours at 2.88–3.76 Å (uncounted ones from 3.29); Ga has 9 or 10 neighbours at 2.88–3.60 Å (uncounted ones from 3.50).
Volume 24.64 Å³/atom. Energy +3.1 meV/atom.

S24, with 48 atoms in the cell that was calculated:
Pm; a 9.402, b 4.811, c 26.180, α 90.0, β 92.3, γ 90.0
Ce 1b 0.685 0.500 0.113
Ce 1a 0.568 0.000 0.049
Ce 1b 0.419 0.500 0.451
Ce 1a 0.308 0.000 0.390
Ce 1a 0.923 0.000 0.672
Ce 1a 0.554 0.000 0.543
Ce 1b 0.444 0.500 0.955
Ce 1a 0.325 0.000 0.890
Tm 1a 0.925 0.000 0.172
Tm 1b 0.790 0.500 0.241
Tm 1b 0.794 0.500 0.491
Tm 1b 0.068 0.500 0.332
Tm 1b 0.425 0.500 0.210
Tm 1a 0.204 0.000 0.262
Tm 1a 0.289 0.000 0.138
Tm 1b 0.060 0.500 0.090
Tm 1a 0.931 0.000 0.416
Tm 1b 0.705 0.500 0.365
Tm 1a 0.196 0.000 0.014
Tm 1a 0.568 0.000 0.294
Tm 1a 0.287 0.000 0.637
Tm 1b 0.802 0.500 0.742
Tm 1b 0.815 0.500 0.990
Tm 1b 0.083 0.500 0.830
Tm 1b 0.436 0.500 0.708
Tm 1a 0.221 0.000 0.762
Tm 1b 0.687 0.500 0.616
Tm 1b 0.054 0.500 0.586
Tm 1a 0.951 0.000 0.914
Tm 1b 0.721 0.500 0.865
Tm 1a 0.186 0.000 0.513
Tm 1a 0.585 0.000 0.792
Ga 1b 0.091 0.500 0.449
Ga 1b 0.387 0.500 0.322
Ga 1a 0.899 0.000 0.055
Ga 1a 0.606 0.000 0.181
Ga 1a 0.628 0.000 0.426
Ga 1a 0.890 0.000 0.302
Ga 1b 0.362 0.500 0.074
Ga 1b 0.104 0.500 0.203
Ga 1b 0.112 0.500 0.948
Ga 1b 0.405 0.500 0.822
Ga 1a 0.884 0.000 0.553
Ga 1a 0.599 0.000 0.678
Ga 1a 0.648 0.000 0.930
Ga 1a 0.903 0.000 0.802
Ga 1b 0.362 0.500 0.573
Ga 1b 0.122 0.500 0.701
Ce has 11 or 12 neighbours at 3.05–3.72 Å (uncounted ones from 3.27); Tm has 10 to 13 neighbours at 2.87–3.72 Å (uncounted ones from 3.21); Ga has 9 or 10 neighbours at 2.87–3.55 Å (uncounted ones from 3.49).
Volume 24.65 Å³/atom. Energy +3.2 meV/atom.

S25, with 48 atoms in the cell that was calculated:
Cm; a 18.841, b 9.596, c 15.722, α 90.0, β 124.0, γ 90.0
Ce 4b 0.374 0.250 0.649
Ce 2a 0.368 0.000 0.529
Ce 4b 0.124 0.260 0.151
Ce 2a 0.897 0.000 0.837
Ce 2a 0.369 0.500 0.529
Ce 2a 0.122 0.500 0.032
Tm 2a 0.897 0.500 0.829
Tm 2a 0.581 0.500 0.579
Tm 4b 0.690 0.251 0.923
Tm 2a 0.551 0.000 0.777
Tm 4b 0.899 0.745 0.978
Tm 4b 0.726 0.746 0.731
Tm 2a 0.641 0.500 0.329
Tm 2a 0.342 0.500 0.087
Tm 4b 0.434 0.247 0.416
Tm 2a 0.293 0.000 0.273
Tm 4b 0.647 0.749 0.478
Tm 4b 0.478 0.752 0.230
Tm 2a 0.586 0.000 0.585
Tm 2a 0.552 0.500 0.775
Tm 2a 0.121 0.000 0.020
Tm 2a 0.645 0.000 0.334
Tm 2a 0.335 0.000 0.088
Tm 2a 0.300 0.500 0.277
Ga 2a 0.750 0.500 0.859
Ga 2a 0.746 0.500 0.606
Ga 4b 0.537 0.250 0.650
Ga 4b 0.519 0.248 0.891
Ga 2a 0.493 0.500 0.352
Ga 2a 0.503 0.500 0.102
Ga 4b 0.289 0.252 0.154
Ga 4b 0.262 0.249 0.389
Ga 2a 0.742 0.000 0.857
Ga 2a 0.746 0.000 0.601
Ga 2a 0.494 0.000 0.356
Ga 2a 0.497 0.000 0.107
Ce has 11 or 12 neighbours at 2.95–3.73 Å (uncounted ones from 3.39); Tm has 10 to 13 neighbours at 2.87–3.73 Å (uncounted ones from 3.13); Ga has 9 or 10 neighbours at 2.87–3.57 Å (uncounted ones from 3.50).
Volume 24.55 Å³/atom. Energy +3.2 meV/atom.

S26, with 24 atoms in the cell that was calculated:
Pm; a 6.489, b 4.842, c 18.811, α 90.0, β 91.0, γ 90.0
Ce 1b 0.311 0.500 0.390
Ce 1a 0.694 0.000 0.638
Ce 1b 0.460 0.500 0.584
Ce 1b 0.824 0.500 0.439
Tm 1b 0.924 0.500 0.252
Tm 1a 0.591 0.000 0.317
Tm 1b 0.405 0.500 0.074
Tm 1a 0.061 0.000 0.007
Tm 1a 0.194 0.000 0.696
Tm 1b 0.764 0.500 0.942
Tm 1b 0.896 0.500 0.762
Tm 1a 0.555 0.000 0.831
Tm 1a 0.104 0.000 0.515
Tm 1b 0.262 0.500 0.895
Tm 1a 0.706 0.000 0.139
Tm 1a 0.210 0.000 0.188
Ga 1a 0.554 0.000 0.478
Ga 1b 0.947 0.500 0.094
Ga 1a 0.017 0.000 0.849
Ga 1b 0.464 0.500 0.229
Ga 1a 0.522 0.000 0.987
Ga 1b 0.980 0.500 0.606
Ga 1a 0.047 0.000 0.343
Ga 1b 0.432 0.500 0.748
Ce has 10 to 12 neighbours at 3.02–3.77 Å (uncounted ones from 3.28); Tm has 11 or 12 neighbours at 2.93–3.75 Å (uncounted ones from 3.24); Ga has 9 or 10 neighbours at 2.93–3.63 Å (uncounted ones from 3.54).
Volume 24.62 Å³/atom. Energy +3.3 meV/atom.

S27, with 48 atoms in the cell that was calculated:
Cm; a 18.832, b 9.605, c 15.707, α 90.0, β 124.0, γ 90.0
Ce 4b 0.957 0.252 0.650
Ce 2a 0.952 0.000 0.528
Ce 4b 0.707 0.262 0.150
Ce 2a 0.980 0.000 0.834
Ce 2a 0.951 0.500 0.528
Ce 2a 0.705 0.500 0.031
Tm 2a 0.981 0.500 0.832
Tm 2a 0.166 0.000 0.581
Tm 4b 0.273 0.248 0.922
Tm 2a 0.135 0.000 0.776
Tm 4b 0.482 0.249 0.978
Tm 4b 0.309 0.248 0.730
Tm 2a 0.727 0.500 0.333
Tm 2a 0.918 0.000 0.086
Tm 4b 0.017 0.250 0.415
Tm 2a 0.878 0.000 0.273
Tm 4b 0.230 0.250 0.477
Tm 4b 0.061 0.249 0.230
Tm 2a 0.168 0.500 0.582
Tm 2a 0.135 0.500 0.775
Tm 2a 0.706 0.000 0.020
Tm 2a 0.725 0.000 0.329
Tm 2a 0.925 0.500 0.088
Tm 2a 0.883 0.500 0.276
Ga 2a 0.332 0.000 0.858
Ga 2a 0.830 0.500 0.605
Ga 4b 0.121 0.250 0.650
Ga 4b 0.102 0.257 0.891
Ga 2a 0.076 0.000 0.353
Ga 2a 0.580 0.500 0.106
Ga 4b 0.872 0.251 0.154
Ga 4b 0.846 0.249 0.389
Ga 2a 0.326 0.500 0.856
Ga 2a 0.829 0.000 0.601
Ga 2a 0.077 0.500 0.353
Ga 2a 0.587 0.000 0.102
Ce has 11 or 12 neighbours at 2.94–3.73 Å (uncounted ones from 3.40); Tm has 10 to 13 neighbours at 2.88–3.73 Å (uncounted ones from 3.13); Ga has 9 or 10 neighbours at 2.88–3.58 Å (uncounted ones from 3.53).
Volume 24.55 Å³/atom. Energy +3.3 meV/atom.

S28, with 48 atoms in the cell that was calculated:
Pm; a 9.401, b 4.814, c 26.196, α 90.0, β 92.8, γ 90.0
Ce 1b 0.686 0.500 0.110
Ce 1a 0.564 0.000 0.048
Ce 1a 0.303 0.000 0.387
Ce 1b 0.419 0.500 0.206
Ce 1b 0.686 0.500 0.611
Ce 1a 0.571 0.000 0.549
Ce 1b 0.437 0.500 0.953
Ce 1a 0.318 0.000 0.888
Tm 1a 0.924 0.000 0.169
Tm 1b 0.787 0.500 0.240
Tm 1b 0.444 0.500 0.461
Tm 1b 0.810 0.500 0.488
Tm 1b 0.064 0.500 0.329
Tm 1a 0.199 0.000 0.261
Tm 1a 0.287 0.000 0.135
Tm 1b 0.059 0.500 0.086
Tm 1a 0.935 0.000 0.413
Tm 1b 0.697 0.500 0.366
Tm 1a 0.192 0.000 0.011
Tm 1a 0.570 0.000 0.293
Tm 1a 0.928 0.000 0.670
Tm 1b 0.793 0.500 0.739
Tm 1b 0.809 0.500 0.987
Tm 1b 0.076 0.500 0.828
Tm 1b 0.429 0.500 0.707
Tm 1a 0.210 0.000 0.760
Tm 1a 0.290 0.000 0.636
Tm 1b 0.060 0.500 0.587
Tm 1a 0.943 0.000 0.911
Tm 1b 0.712 0.500 0.863
Tm 1a 0.195 0.000 0.511
Tm 1a 0.575 0.000 0.791
Ga 1b 0.115 0.500 0.446
Ga 1b 0.387 0.500 0.323
Ga 1a 0.896 0.000 0.052
Ga 1a 0.613 0.000 0.180
Ga 1a 0.628 0.000 0.429
Ga 1a 0.889 0.000 0.300
Ga 1b 0.360 0.500 0.071
Ga 1b 0.091 0.500 0.201
Ga 1b 0.105 0.500 0.945
Ga 1b 0.396 0.500 0.820
Ga 1a 0.900 0.000 0.553
Ga 1a 0.609 0.000 0.679
Ga 1a 0.642 0.000 0.928
Ga 1a 0.896 0.000 0.798
Ga 1b 0.362 0.500 0.572
Ga 1b 0.107 0.500 0.700
Ce has 11 or 12 neighbours at 3.06–3.73 Å (uncounted ones from 3.40); Tm has 10 to 13 neighbours at 2.88–3.73 Å (uncounted ones from 3.22); Ga has 9 or 10 neighbours at 2.88–3.55 Å (uncounted ones from 3.55).
Volume 24.67 Å³/atom. Energy +3.3 meV/atom.

S29, with 48 atoms in the cell that was calculated:
Pm; a 9.405, b 4.815, c 26.125, α 90.0, β 92.7, γ 90.0
Ce 1a 0.299 0.000 0.763
Ce 1b 0.409 0.500 0.824
Ce 1b 0.414 0.500 0.577
Ce 1a 0.300 0.000 0.262
Ce 1b 0.409 0.500 0.327
Ce 1a 0.580 0.000 0.171
Ce 1b 0.689 0.500 0.235
Ce 1a 0.546 0.000 0.421
Tm 1b 0.057 0.500 0.707
Tm 1a 0.189 0.000 0.636
Tm 1a 0.557 0.000 0.666
Tm 1b 0.692 0.500 0.739
Tm 1a 0.181 0.000 0.886
Tm 1a 0.922 0.000 0.790
Tm 1a 0.547 0.000 0.914
Tm 1b 0.785 0.500 0.864
Tm 1b 0.691 0.500 0.987
Tm 1a 0.915 0.000 0.543
Tm 1b 0.055 0.500 0.958
Tm 1a 0.273 0.000 0.510
Tm 1b 0.782 0.500 0.615
Tm 1b 0.803 0.500 0.110
Tm 1a 0.206 0.000 0.133
Tm 1a 0.179 0.000 0.386
Tm 1a 0.923 0.000 0.290
Tm 1b 0.785 0.500 0.365
Tm 1b 0.689 0.500 0.490
Tm 1a 0.932 0.000 0.040
Tm 1b 0.047 0.500 0.460
Tm 1a 0.296 0.000 0.009
Tm 1b 0.064 0.500 0.206
Tm 1b 0.439 0.500 0.081
Ga 1a 0.878 0.000 0.676
Ga 1a 0.619 0.000 0.802
Ga 1b 0.083 0.500 0.824
Ga 1b 0.374 0.500 0.695
Ga 1b 0.371 0.500 0.946
Ga 1b 0.084 0.500 0.575
Ga 1a 0.606 0.000 0.552
Ga 1a 0.870 0.000 0.926
Ga 1a 0.906 0.000 0.173
Ga 1a 0.620 0.000 0.304
Ga 1b 0.082 0.500 0.323
Ga 1b 0.369 0.500 0.192
Ga 1b 0.354 0.500 0.447
Ga 1b 0.115 0.500 0.072
Ga 1a 0.615 0.000 0.050
Ga 1a 0.879 0.000 0.428
Ce has 11 or 12 neighbours at 3.04–3.65 Å (uncounted ones from 3.37); Tm has 10 to 13 neighbours at 2.88–3.65 Å (uncounted ones from 3.26); Ga has 9 or 10 neighbours at 2.88–3.59 Å (uncounted ones from 3.53).
Volume 24.62 Å³/atom. Energy +3.3 meV/atom.

S30, with 48 atoms in the cell that was calculated:
Pm; a 13.100, b 4.798, c 19.621, α 90.0, β 106.7, γ 90.0
Ce 1a 0.041 0.000 0.037
Ce 1b 0.199 0.500 0.593
Ce 1a 0.296 0.000 0.539
Ce 1b 0.450 0.500 0.093
Ce 1a 0.548 0.000 0.040
Ce 1a 0.801 0.000 0.535
Ce 1b 0.953 0.500 0.094
Ce 1a 0.297 0.000 0.899
Tm 1b 0.692 0.500 0.969
Tm 1b 0.345 0.500 0.781
Tm 1a 0.408 0.000 0.219
Tm 1b 0.474 0.500 0.653
Tm 1a 0.554 0.000 0.399
Tm 1a 0.283 0.000 0.351
Tm 1b 0.941 0.500 0.464
Tm 1b 0.607 0.500 0.285
Tm 1a 0.649 0.000 0.716
Tm 1b 0.728 0.500 0.150
Tm 1a 0.798 0.000 0.896
Tm 1a 0.529 0.000 0.851
Tm 1b 0.183 0.500 0.969
Tm 1b 0.844 0.500 0.779
Tm 1a 0.903 0.000 0.216
Tm 1b 0.691 0.500 0.599
Tm 1b 0.968 0.500 0.647
Tm 1a 0.055 0.000 0.397
Tm 1a 0.784 0.000 0.351
Tm 1b 0.443 0.500 0.470
Tm 1b 0.101 0.500 0.282
Tm 1a 0.142 0.000 0.713
Tm 1b 0.229 0.500 0.152
Tm 1a 0.024 0.000 0.849
Ga 1b 0.453 0.500 0.934
Ga 1b 0.631 0.500 0.808
Ga 1a 0.292 0.000 0.063
Ga 1a 0.129 0.000 0.201
Ga 1b 0.699 0.500 0.439
Ga 1b 0.885 0.500 0.305
Ga 1a 0.546 0.000 0.559
Ga 1a 0.372 0.000 0.702
Ga 1b 0.942 0.500 0.932
Ga 1b 0.127 0.500 0.804
Ga 1a 0.794 0.000 0.058
Ga 1a 0.631 0.000 0.203
Ga 1b 0.200 0.500 0.434
Ga 1b 0.390 0.500 0.309
Ga 1a 0.045 0.000 0.555
Ga 1a 0.870 0.000 0.698
Ce has 11 or 12 neighbours at 3.01–3.73 Å (uncounted ones from 3.38); Tm has 10 to 13 neighbours at 2.88–3.73 Å (uncounted ones from 3.17); Ga has 8 to 10 neighbours at 2.88–3.62 Å (uncounted ones from 3.53).
Volume 24.61 Å³/atom. Energy +3.4 meV/atom.

S31, with 48 atoms in the cell that was calculated:
P1; a 8.124, b 10.560, c 14.740, α 104.8, β 92.8, γ 103.4
Ce 0.612 0.258 0.685
Ce 0.581 0.155 0.469
Ce 0.835 0.901 0.216
Ce 0.116 0.752 0.182
Ce 0.083 0.654 0.972
Ce 0.537 0.711 0.415
Ce 0.360 0.504 0.933
Ce 0.336 0.402 0.720
Tm 0.976 0.116 0.687
Tm 0.512 0.714 0.655
Tm 0.107 0.656 0.729
Tm 0.982 0.359 0.567
Tm 0.034 0.208 0.919
Tm 0.640 0.015 0.818
Tm 0.225 0.861 0.432
Tm 0.766 0.461 0.404
Tm 0.892 0.006 0.446
Tm 0.353 0.404 0.478
Tm 0.234 0.108 0.314
Tm 0.287 0.957 0.666
Tm 0.892 0.765 0.568
Tm 0.468 0.612 0.182
Tm 0.012 0.212 0.155
Tm 0.610 0.160 0.229
Tm 0.484 0.863 0.066
Tm 0.137 0.509 0.317
Tm 0.722 0.364 0.933
Tm 0.260 0.961 0.902
Tm 0.854 0.907 0.978
Tm 0.734 0.611 0.815
Tm 0.783 0.461 0.168
Tm 0.389 0.262 0.067
Ga 0.931 0.885 0.777
Ga 0.627 0.957 0.591
Ga 0.695 0.501 0.601
Ga 0.982 0.405 0.794
Ga 0.181 0.633 0.528
Ga 0.878 0.704 0.338
Ga 0.944 0.238 0.356
Ga 0.233 0.153 0.545
Ga 0.432 0.384 0.278
Ga 0.117 0.449 0.088
Ga 0.194 0.998 0.102
Ga 0.486 0.909 0.290
Ga 0.684 0.137 0.027
Ga 0.367 0.200 0.838
Ga 0.449 0.751 0.854
Ga 0.728 0.652 0.041
Ce has 11 or 12 neighbours at 2.97–3.67 Å (uncounted ones from 3.40); Tm has 10 to 13 neighbours at 2.88–3.67 Å (uncounted ones from 3.15); Ga has 9 or 10 neighbours at 2.88–3.60 Å (uncounted ones from 3.56).
Volume 24.62 Å³/atom. Energy +3.4 meV/atom.

S32, with 48 atoms in the cell that was calculated:
P1; a 9.596, b 10.565, c 13.934, α 83.4, β 69.9, γ 63.0
Ce 0.806 0.581 0.850
Ce 0.201 0.693 0.473
Ce 0.567 0.587 0.348
Ce 0.616 0.306 0.525
Ce 0.329 0.580 0.850
Ce 0.697 0.694 0.474
Ce 0.063 0.589 0.349
Ce 0.451 0.694 0.970
Tm 0.727 0.441 0.670
Tm 0.536 0.071 0.419
Tm 0.521 0.942 0.081
Tm 0.264 0.812 0.224
Tm 0.120 0.305 0.523
Tm 0.041 0.208 0.772
Tm 0.473 0.450 0.169
Tm 0.285 0.078 0.916
Tm 0.269 0.941 0.584
Tm 0.018 0.802 0.729
Tm 0.867 0.303 0.024
Tm 0.792 0.211 0.270
Tm 0.225 0.440 0.676
Tm 0.040 0.072 0.417
Tm 0.022 0.942 0.081
Tm 0.763 0.814 0.225
Tm 0.940 0.705 0.981
Tm 0.544 0.207 0.773
Tm 0.976 0.447 0.166
Tm 0.792 0.065 0.917
Tm 0.773 0.937 0.585
Tm 0.514 0.809 0.725
Tm 0.371 0.303 0.024
Tm 0.293 0.211 0.270
Ga 0.647 0.126 0.145
Ga 0.650 0.369 0.896
Ga 0.402 0.911 0.350
Ga 0.917 0.621 0.612
Ga 0.399 0.119 0.648
Ga 0.394 0.375 0.391
Ga 0.156 0.908 0.850
Ga 0.667 0.627 0.109
Ga 0.149 0.124 0.145
Ga 0.138 0.388 0.901
Ga 0.900 0.915 0.351
Ga 0.410 0.628 0.614
Ga 0.901 0.117 0.646
Ga 0.904 0.376 0.392
Ga 0.652 0.908 0.849
Ga 0.162 0.627 0.109
Ce has 11 or 12 neighbours at 2.94–3.72 Å (uncounted ones from 3.40); Tm has 11 to 13 neighbours at 2.89–3.72 Å (uncounted ones from 3.26); Ga has 9 or 10 neighbours at 2.89–3.62 Å (uncounted ones from 3.55).
Volume 24.59 Å³/atom. Energy +3.4 meV/atom.

S33, with 48 atoms in the cell that was calculated:
Pm; a 13.110, b 4.816, c 18.784, α 90.0, β 92.7, γ 90.0
Ce 1b 0.524 0.500 0.657
Ce 1a 0.654 0.000 0.707
Ce 1a 0.477 0.000 0.851
Ce 1b 0.530 0.500 0.154
Ce 1a 0.658 0.000 0.209
Ce 1b 0.347 0.500 0.291
Ce 1a 0.477 0.000 0.348
Ce 1b 0.023 0.500 0.650
Tm 1a 0.419 0.000 0.537
Tm 1b 0.270 0.500 0.604
Tm 1b 0.327 0.500 0.787
Tm 1b 0.779 0.500 0.097
Tm 1b 0.588 0.500 0.967
Tm 1b 0.839 0.500 0.279
Tm 1a 0.733 0.000 0.897
Tm 1a 0.983 0.000 0.349
Tm 1b 0.086 0.500 0.466
Tm 1a 0.919 0.000 0.032
Tm 1b 0.024 0.500 0.151
Tm 1a 0.229 0.000 0.404
Tm 1a 0.169 0.000 0.221
Tm 1a 0.418 0.000 0.034
Tm 1b 0.273 0.500 0.103
Tm 1b 0.775 0.500 0.597
Tm 1b 0.585 0.500 0.466
Tm 1b 0.833 0.500 0.781
Tm 1a 0.734 0.000 0.395
Tm 1a 0.980 0.000 0.850
Tm 1b 0.083 0.500 0.970
Tm 1a 0.917 0.000 0.530
Tm 1a 0.227 0.000 0.904
Tm 1a 0.164 0.000 0.721
Ga 1b 0.355 0.500 0.948
Ga 1b 0.613 0.500 0.814
Ga 1a 0.652 0.000 0.545
Ga 1a 0.387 0.000 0.692
Ga 1a 0.899 0.000 0.190
Ga 1a 0.148 0.000 0.059
Ga 1b 0.107 0.500 0.309
Ga 1b 0.857 0.500 0.442
Ga 1b 0.354 0.500 0.455
Ga 1b 0.616 0.500 0.314
Ga 1a 0.652 0.000 0.046
Ga 1a 0.391 0.000 0.187
Ga 1a 0.891 0.000 0.691
Ga 1a 0.147 0.000 0.557
Ga 1b 0.104 0.500 0.813
Ga 1b 0.855 0.500 0.941
Ce has 11 or 12 neighbours at 3.06–3.71 Å (uncounted ones from 3.43); Tm has 11 to 13 neighbours at 2.90–3.71 Å (uncounted ones from 3.26); Ga has 9 or 10 neighbours at 2.90–3.66 Å (uncounted ones from 3.52).
Volume 24.68 Å³/atom. Energy +3.4 meV/atom.

S34, with 48 atoms in the cell that was calculated:
Pm; a 9.400, b 4.810, c 26.192, α 90.0, β 92.3, γ 90.0
Ce 1a 0.676 0.000 0.113
Ce 1b 0.557 0.500 0.048
Ce 1a 0.419 0.000 0.452
Ce 1b 0.311 0.500 0.391
Ce 1b 0.556 0.500 0.544
Ce 1a 0.433 0.000 0.954
Ce 1b 0.316 0.500 0.889
Ce 1a 0.069 0.000 0.331
Tm 1b 0.925 0.500 0.671
Tm 1a 0.796 0.000 0.741
Tm 1a 0.804 0.000 0.989
Tm 1a 0.075 0.000 0.831
Tm 1a 0.415 0.000 0.209
Tm 1b 0.208 0.500 0.762
Tm 1b 0.279 0.500 0.137
Tm 1a 0.055 0.000 0.589
Tm 1b 0.940 0.500 0.914
Tm 1a 0.705 0.000 0.366
Tm 1b 0.189 0.500 0.515
Tm 1b 0.563 0.500 0.294
Tm 1b 0.287 0.500 0.638
Tm 1a 0.778 0.000 0.241
Tm 1b 0.916 0.500 0.173
Tm 1a 0.796 0.000 0.493
Tm 1a 0.431 0.000 0.708
Tm 1b 0.198 0.500 0.261
Tm 1a 0.691 0.000 0.617
Tm 1a 0.050 0.000 0.088
Tm 1b 0.931 0.500 0.419
Tm 1a 0.710 0.000 0.865
Tm 1b 0.186 0.500 0.013
Tm 1b 0.574 0.500 0.792
Ga 1a 0.102 0.000 0.948
Ga 1a 0.396 0.000 0.323
Ga 1b 0.886 0.500 0.556
Ga 1b 0.596 0.500 0.181
Ga 1b 0.629 0.500 0.428
Ga 1b 0.894 0.500 0.801
Ga 1a 0.353 0.000 0.073
Ga 1a 0.108 0.000 0.702
Ga 1a 0.093 0.000 0.453
Ga 1a 0.395 0.000 0.821
Ga 1b 0.889 0.500 0.055
Ga 1b 0.607 0.500 0.678
Ga 1b 0.638 0.500 0.929
Ga 1b 0.876 0.500 0.303
Ga 1a 0.364 0.000 0.575
Ga 1a 0.095 0.000 0.201
Ce has 11 or 12 neighbours at 3.03–3.72 Å (uncounted ones from 3.28); Tm has 10 to 13 neighbours at 2.86–3.72 Å (uncounted ones from 3.23); Ga has 9 or 10 neighbours at 2.86–3.59 Å (uncounted ones from 3.55).
Volume 24.65 Å³/atom. Energy +3.5 meV/atom.

S35, with 48 atoms in the cell that was calculated:
Pm; a 9.404, b 4.795, c 26.234, α 90.0, β 91.5, γ 90.0
Ce 1a 0.906 0.000 0.180
Ce 1b 0.803 0.500 0.236
Ce 1b 0.664 0.500 0.108
Ce 1a 0.548 0.000 0.048
Ce 1a 0.307 0.000 0.389
Ce 1a 0.572 0.000 0.545
Ce 1b 0.435 0.500 0.952
Ce 1a 0.320 0.000 0.889
Tm 1b 0.442 0.500 0.460
Tm 1b 0.810 0.500 0.492
Tm 1b 0.070 0.500 0.333
Tm 1b 0.425 0.500 0.211
Tm 1a 0.207 0.000 0.263
Tm 1a 0.275 0.000 0.137
Tm 1b 0.037 0.500 0.090
Tm 1a 0.938 0.000 0.419
Tm 1b 0.708 0.500 0.367
Tm 1a 0.178 0.000 0.013
Tm 1a 0.574 0.000 0.294
Tm 1a 0.296 0.000 0.637
Tm 1b 0.801 0.500 0.740
Tm 1a 0.933 0.000 0.670
Tm 1b 0.805 0.500 0.987
Tm 1b 0.079 0.500 0.829
Tm 1b 0.438 0.500 0.706
Tm 1a 0.215 0.000 0.760
Tm 1b 0.704 0.500 0.616
Tm 1b 0.067 0.500 0.588
Tm 1a 0.944 0.000 0.911
Tm 1b 0.713 0.500 0.863
Tm 1a 0.202 0.000 0.513
Tm 1a 0.578 0.000 0.790
Ga 1b 0.117 0.500 0.449
Ga 1b 0.394 0.500 0.323
Ga 1a 0.879 0.000 0.055
Ga 1a 0.580 0.000 0.178
Ga 1a 0.627 0.000 0.428
Ga 1a 0.893 0.000 0.306
Ga 1b 0.339 0.500 0.070
Ga 1b 0.119 0.500 0.201
Ga 1b 0.104 0.500 0.946
Ga 1b 0.399 0.500 0.820
Ga 1a 0.900 0.000 0.555
Ga 1a 0.616 0.000 0.677
Ga 1a 0.642 0.000 0.929
Ga 1a 0.897 0.000 0.799
Ga 1b 0.376 0.500 0.574
Ga 1b 0.116 0.500 0.701
Ce has 11 or 12 neighbours at 2.99–3.79 Å (uncounted ones from 3.26); Tm has 10 to 13 neighbours at 2.88–3.79 Å (uncounted ones from 3.24); Ga has 9 or 10 neighbours at 2.88–3.51 Å (uncounted ones from 3.51).
Volume 24.64 Å³/atom. Energy +3.5 meV/atom.

S304, with 48 atoms in the cell that was calculated:
P1; a 9.191, b 11.764, c 11.773, α 108.3, β 90.3, γ 90.4
Ce 0.306 0.591 0.439
Ce 0.580 0.901 0.801
Ce 0.819 0.190 0.286
Ce 0.321 0.833 0.209
Ce 0.815 0.406 0.050
Ce 0.673 0.685 0.296
Ce 0.307 0.055 0.963
Ce 0.584 0.399 0.238
Tm 0.791 0.931 0.552
Tm 0.209 0.814 0.717
Tm 0.712 0.165 0.801
Tm 0.430 0.887 0.510
Tm 0.084 0.076 0.706
Tm 0.930 0.675 0.546
Tm 0.211 0.094 0.449
Tm 0.704 0.441 0.534
Tm 0.444 0.137 0.249
Tm 0.585 0.178 0.545
Tm 0.077 0.370 0.483
Tm 0.933 0.924 0.292
Tm 0.175 0.335 0.189
Tm 0.425 0.318 0.954
Tm 0.051 0.643 0.250
Tm 0.938 0.109 0.999
Tm 0.801 0.657 0.808
Tm 0.173 0.558 0.955
Tm 0.673 0.899 0.072
Tm 0.291 0.324 0.701
Tm 0.429 0.581 0.711
Tm 0.548 0.600 0.995
Tm 0.053 0.841 0.993
Tm 0.928 0.371 0.748
Ga 0.116 0.850 0.472
Ga 0.909 0.899 0.784
Ga 0.404 0.094 0.719
Ga 0.609 0.693 0.562
Ga 0.129 0.078 0.198
Ga 0.909 0.164 0.533
Ga 0.397 0.345 0.462
Ga 0.612 0.960 0.334
Ga 0.102 0.295 0.924
Ga 0.904 0.460 0.325
Ga 0.348 0.552 0.169
Ga 0.627 0.152 0.042
Ga 0.101 0.572 0.710
Ga 0.859 0.681 0.066
Ga 0.369 0.783 0.936
Ga 0.615 0.402 0.776
Ce has 11 to 14 neighbours at 3.04–4.08 Å (uncounted ones from 3.38); Tm has 11 to 14 neighbours at 2.88–4.06 Å (uncounted ones from 3.17); Ga has 8 to 10 neighbours at 2.88–3.59 Å (uncounted ones from 3.58).
Volume 25.17 Å³/atom. Energy +6.9 meV/atom.

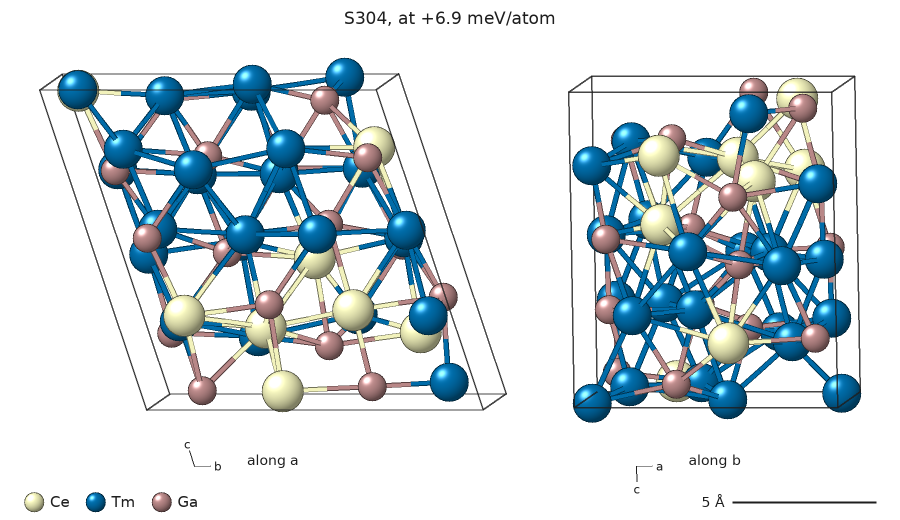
S304, at +6.9 meV/atom, seen along a (left) and along b (right), with its conventional cell outlined.

S946, with 24 atoms in the cell that was calculated:
Cm; a 15.228, b 9.031, c 8.999, α 90.0, β 90.9, γ 90.0
Ce 2a 0.392 0.000 0.827
Ce 4b 0.360 0.249 0.173
Ce 2a 0.140 0.000 0.671
Tm 4b 0.555 0.753 0.934
Tm 4b 0.609 0.752 0.327
Tm 2a 0.445 0.000 0.437
Tm 2a 0.640 0.000 0.672
Tm 4b 0.301 0.252 0.566
Tm 2a 0.699 0.000 0.067
Tm 2a 0.946 0.000 0.431
Tm 2a 0.890 0.000 0.826
Tm 2a 0.198 0.000 0.067
Ga 4b 0.497 0.751 0.620
Ga 4b 0.747 0.755 0.872
Ga 2a 0.746 0.000 0.381
Ga 2a 0.510 0.000 0.136
Ga 2a 0.249 0.000 0.378
Ga 2a 0.006 0.000 0.123
Ce has 15 neighbours at 3.14–4.09 Å; Tm has 12 or 15 neighbours at 2.88–4.09 Å; Ga has 9 neighbours at 2.88–3.43 Å.
Volume 25.78 Å³/atom. Energy +20.1 meV/atom.

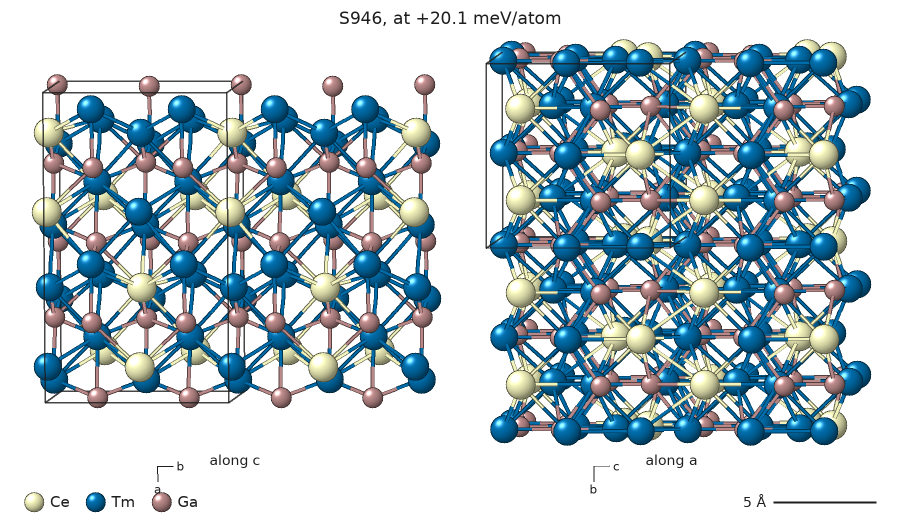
S946, at +20.1 meV/atom, seen along c (left) and along a (right), with its conventional cell outlined.

S947, with 36 atoms in the cell that was calculated:
Pm; a 6.583, b 4.856, c 28.160, α 90.0, β 93.5, γ 90.0
Ce 1b 0.820 0.500 0.309
Ce 1a 0.515 0.000 0.264
Ce 1b 0.449 0.500 0.400
Ce 1a 0.544 0.000 0.599
Ce 1b 0.000 0.500 0.767
Ce 1a 0.945 0.000 0.900
Tm 1b 0.701 0.500 0.184
Tm 1a 0.348 0.000 0.139
Tm 1b 0.540 0.500 0.065
Tm 1a 0.824 0.000 0.024
Tm 1b 0.047 0.500 0.098
Tm 1a 0.024 0.000 0.230
Tm 1b 0.318 0.500 0.523
Tm 1a 0.669 0.000 0.478
Tm 1b 0.954 0.500 0.432
Tm 1a 0.161 0.000 0.356
Tm 1b 0.841 0.500 0.641
Tm 1a 0.040 0.000 0.567
Tm 1b 0.645 0.500 0.857
Tm 1a 0.318 0.000 0.811
Tm 1b 0.508 0.500 0.732
Tm 1a 0.186 0.000 0.688
Tm 1b 0.159 0.500 0.979
Tm 1a 0.448 0.000 0.934
Ga 1a 0.805 0.000 0.128
Ga 1b 0.248 0.500 0.199
Ga 1a 0.286 0.000 0.035
Ga 1b 0.274 0.500 0.295
Ga 1a 0.205 0.000 0.465
Ga 1b 0.787 0.500 0.534
Ga 1a 0.714 0.000 0.375
Ga 1b 0.289 0.500 0.629
Ga 1a 0.757 0.000 0.797
Ga 1b 0.205 0.500 0.874
Ga 1a 0.738 0.000 0.702
Ga 1b 0.698 0.500 0.965
Ce has 10 to 12 neighbours at 3.03–3.66 Å (uncounted ones from 3.31); Tm has 11 or 12 neighbours at 2.93–3.63 Å (uncounted ones from 3.27); Ga has 9 or 10 neighbours at 2.67–3.59 Å (uncounted ones from 3.57).
Volume 24.96 Å³/atom. Energy +20.2 meV/atom.

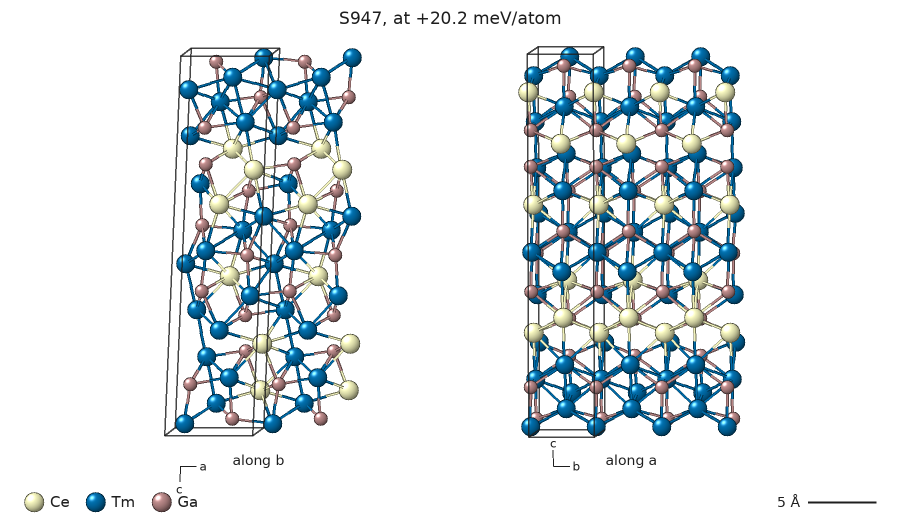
S947, at +20.2 meV/atom, seen along b (left) and along a (right), with its conventional cell outlined.

The lowest state's formation energy from the elements is -0.470 eV per atom. It lies at +22.3 meV/atom against the lowest mixture of the competing phases that were tried.
